# Local structure and the atoms' vibrations: Yb8Sm4Eu15, polymorph F3 (part 1 of 3)

Yb8Sm4Eu15 is treated as an alloy, with no charges.

The phonons here are calculated in the learned interatomic potential that was used for the structure search.

Total scattering and X-ray absorption fine structure see distances between atoms, blurred by vibration. Neighbours tend to move together, so the blur is less than their separate motions would give. For two atoms joined by the unit vector d, the mean square relative displacement is σ² = d·U₁·d + d·U₂·d − 2⟨(d·u₁)(d·u₂)⟩, where U is an atom's own mean square displacement and the last term is summed over all the phonons with their phases.

Polymorph F3 is an ensemble of orderings. This covers ordering F3-333 (P1, 54 atoms), ordering F3-596 (P1, 54 atoms) and ordering F3-866 (P1, 54 atoms), which stand for 64%, 23% and 12% of its weight at 300 K, each for itself and for any uncalculated orderings that are assigned to it.

## Ordering F3-333

The phonons are the learned potential's, from a supercell of 1026 atoms and a mesh of 6×8×6 wave vectors. Distances are those of its static structure, with no thermal expansion.

### Near contacts

Each row is a set of contacts that symmetry makes equal, in the first shell of its two elements. Two elements are listed if their shortest distance is within 1.25 times the larger of their nearest-neighbour distances. A shell ends at the widest gap in their distances that begins within 1.35 times the shortest. σ² is in Å². The last column is the share of the two atoms' separate motion at 300 K that their moving together removes.

| Pair | Length (Å) | In the primitive cell | σ² at 20 K | σ² at 100 K | σ² at 200 K | σ² at 300 K | σ² at 450 K | σ² at 600 K | Correlation |
| --- | --- | --- | --- | --- | --- | --- | --- | --- | --- |
| Sm–Sm | 3.564 | 1 | 0.0033 | 0.0073 | 0.0138 | 0.0205 | 0.0307 | 0.0408 | 65% |
| Sm–Sm | 3.619 | 1 | 0.0033 | 0.0076 | 0.0145 | 0.0215 | 0.0321 | 0.0427 | 58% |
| Sm–Sm | 3.637 | 1 | 0.0034 | 0.0079 | 0.0150 | 0.0223 | 0.0333 | 0.0443 | 62% |
| Sm–Sm | 3.656 | 1 | 0.0034 | 0.0080 | 0.0152 | 0.0226 | 0.0337 | 0.0448 | 59% |
| Sm–Sm | 3.668 | 1 | 0.0034 | 0.0080 | 0.0152 | 0.0226 | 0.0338 | 0.0450 | 59% |
| Sm–Sm | 3.693 | 1 | 0.0036 | 0.0085 | 0.0162 | 0.0241 | 0.0361 | 0.0480 | 59% |
| Sm–Sm | 3.736 | 1 | 0.0036 | 0.0089 | 0.0169 | 0.0252 | 0.0376 | 0.0501 | 55% |
| Sm–Sm | 3.741 | 1 | 0.0037 | 0.0090 | 0.0173 | 0.0257 | 0.0384 | 0.0511 | 55% |
| Sm–Sm | 3.742 | 1 | 0.0036 | 0.0088 | 0.0169 | 0.0251 | 0.0375 | 0.0499 | 56% |
| Sm–Sm | 4.187 | 1 | 0.0058 | 0.0190 | 0.0371 | 0.0555 | 0.0830 | 0.1106 | 1% |
| Sm–Sm | 4.223 | 1 | 0.0059 | 0.0194 | 0.0380 | 0.0568 | 0.0850 | 0.1133 | 2% |
| Sm–Sm | 4.224 | 1 | 0.0060 | 0.0196 | 0.0384 | 0.0574 | 0.0860 | 0.1146 | 3% |
| Sm–Sm | 4.253 | 1 | 0.0061 | 0.0205 | 0.0402 | 0.0600 | 0.0899 | 0.1198 | −2% |
| Sm–Eu | 3.700 | 1 | 0.0033 | 0.0075 | 0.0142 | 0.0210 | 0.0314 | 0.0418 | 61% |
| Sm–Eu | 3.723 | 1 | 0.0033 | 0.0075 | 0.0142 | 0.0211 | 0.0315 | 0.0419 | 58% |
| Sm–Eu | 3.724 | 1 | 0.0033 | 0.0075 | 0.0142 | 0.0211 | 0.0314 | 0.0418 | 59% |
| Sm–Eu | 3.726 | 1 | 0.0033 | 0.0076 | 0.0144 | 0.0214 | 0.0319 | 0.0425 | 59% |
| Sm–Eu | 3.729 | 1 | 0.0033 | 0.0076 | 0.0144 | 0.0214 | 0.0319 | 0.0425 | 59% |
| Sm–Eu | 3.732 | 1 | 0.0033 | 0.0076 | 0.0144 | 0.0214 | 0.0320 | 0.0426 | 58% |
| Sm–Eu | 3.734 | 1 | 0.0033 | 0.0076 | 0.0145 | 0.0215 | 0.0322 | 0.0428 | 58% |
| Sm–Eu | 3.744 | 1 | 0.0034 | 0.0079 | 0.0149 | 0.0222 | 0.0331 | 0.0440 | 59% |
| Sm–Eu | 3.748 | 1 | 0.0034 | 0.0077 | 0.0146 | 0.0217 | 0.0324 | 0.0432 | 58% |
| Sm–Eu | 3.749 | 1 | 0.0034 | 0.0079 | 0.0149 | 0.0222 | 0.0331 | 0.0441 | 58% |
| Sm–Eu | 3.757 | 1 | 0.0034 | 0.0079 | 0.0151 | 0.0224 | 0.0334 | 0.0445 | 58% |
| Sm–Eu | 3.759 | 1 | 0.0035 | 0.0082 | 0.0156 | 0.0232 | 0.0347 | 0.0461 | 59% |
| Sm–Eu | 3.759 | 1 | 0.0033 | 0.0077 | 0.0146 | 0.0216 | 0.0323 | 0.0429 | 55% |
| Sm–Eu | 3.759 | 1 | 0.0034 | 0.0079 | 0.0150 | 0.0223 | 0.0333 | 0.0443 | 57% |
| Sm–Eu | 3.771 | 1 | 0.0035 | 0.0082 | 0.0155 | 0.0231 | 0.0345 | 0.0459 | 59% |
| Sm–Eu | 3.771 | 1 | 0.0034 | 0.0079 | 0.0150 | 0.0223 | 0.0334 | 0.0444 | 56% |
| Sm–Eu | 3.778 | 1 | 0.0035 | 0.0083 | 0.0158 | 0.0235 | 0.0352 | 0.0468 | 59% |
| Sm–Eu | 3.789 | 1 | 0.0036 | 0.0085 | 0.0162 | 0.0241 | 0.0361 | 0.0480 | 58% |
| Sm–Eu | 3.799 | 1 | 0.0035 | 0.0084 | 0.0160 | 0.0238 | 0.0355 | 0.0473 | 56% |
| Sm–Eu | 3.813 | 1 | 0.0036 | 0.0088 | 0.0168 | 0.0250 | 0.0373 | 0.0497 | 56% |
| Sm–Eu | 3.816 | 1 | 0.0036 | 0.0085 | 0.0163 | 0.0242 | 0.0361 | 0.0481 | 54% |
| Sm–Eu | 3.817 | 1 | 0.0036 | 0.0085 | 0.0163 | 0.0242 | 0.0361 | 0.0481 | 55% |
| Sm–Eu | 3.819 | 1 | 0.0037 | 0.0089 | 0.0170 | 0.0253 | 0.0379 | 0.0504 | 56% |
| Sm–Eu | 3.821 | 1 | 0.0035 | 0.0084 | 0.0160 | 0.0238 | 0.0355 | 0.0473 | 55% |
| Sm–Eu | 3.827 | 1 | 0.0035 | 0.0084 | 0.0160 | 0.0238 | 0.0356 | 0.0474 | 54% |
| Sm–Eu | 3.840 | 1 | 0.0037 | 0.0091 | 0.0175 | 0.0260 | 0.0389 | 0.0518 | 56% |
| Sm–Eu | 4.166 | 1 | 0.0049 | 0.0147 | 0.0286 | 0.0427 | 0.0639 | 0.0851 | 16% |
| Sm–Eu | 4.170 | 1 | 0.0048 | 0.0142 | 0.0276 | 0.0411 | 0.0616 | 0.0820 | 17% |
| Sm–Eu | 4.174 | 1 | 0.0051 | 0.0159 | 0.0309 | 0.0462 | 0.0691 | 0.0921 | 12% |
| Sm–Eu | 4.192 | 1 | 0.0048 | 0.0143 | 0.0277 | 0.0414 | 0.0619 | 0.0825 | 16% |
| Sm–Eu | 4.253 | 1 | 0.0050 | 0.0152 | 0.0296 | 0.0442 | 0.0661 | 0.0881 | 12% |
| Sm–Eu | 4.264 | 1 | 0.0052 | 0.0162 | 0.0316 | 0.0472 | 0.0707 | 0.0942 | 9% |
| Sm–Eu | 4.292 | 1 | 0.0052 | 0.0161 | 0.0315 | 0.0470 | 0.0703 | 0.0937 | 8% |
| Sm–Eu | 4.298 | 1 | 0.0053 | 0.0166 | 0.0323 | 0.0483 | 0.0722 | 0.0963 | 9% |
| Sm–Eu | 4.307 | 1 | 0.0051 | 0.0155 | 0.0301 | 0.0450 | 0.0673 | 0.0897 | 10% |
| Sm–Eu | 4.313 | 1 | 0.0055 | 0.0176 | 0.0343 | 0.0513 | 0.0767 | 0.1022 | 4% |
| Sm–Eu | 4.319 | 1 | 0.0053 | 0.0164 | 0.0320 | 0.0478 | 0.0716 | 0.0954 | 8% |
| Sm–Eu | 4.333 | 1 | 0.0055 | 0.0174 | 0.0340 | 0.0508 | 0.0761 | 0.1014 | 7% |
| Sm–Eu | 4.342 | 1 | 0.0053 | 0.0167 | 0.0326 | 0.0487 | 0.0730 | 0.0972 | 8% |
| Sm–Eu | 4.347 | 1 | 0.0055 | 0.0175 | 0.0342 | 0.0511 | 0.0765 | 0.1019 | 7% |
| Sm–Eu | 4.353 | 1 | 0.0054 | 0.0169 | 0.0330 | 0.0492 | 0.0737 | 0.0982 | 7% |
| Sm–Eu | 4.382 | 1 | 0.0053 | 0.0167 | 0.0326 | 0.0487 | 0.0729 | 0.0971 | 7% |
| Sm–Eu | 4.394 | 1 | 0.0053 | 0.0167 | 0.0326 | 0.0487 | 0.0728 | 0.0971 | 6% |
| Sm–Eu | 4.405 | 1 | 0.0055 | 0.0177 | 0.0347 | 0.0518 | 0.0776 | 0.1034 | 5% |
| Sm–Eu | 4.417 | 1 | 0.0056 | 0.0181 | 0.0355 | 0.0530 | 0.0794 | 0.1058 | 4% |
| Sm–Eu | 4.431 | 1 | 0.0057 | 0.0183 | 0.0358 | 0.0535 | 0.0802 | 0.1068 | 5% |
| Sm–Eu | 4.442 | 1 | 0.0055 | 0.0175 | 0.0341 | 0.0510 | 0.0763 | 0.1017 | 6% |
| Sm–Eu | 4.474 | 1 | 0.0054 | 0.0168 | 0.0329 | 0.0491 | 0.0735 | 0.0980 | 5% |
| Sm–Eu | 4.477 | 1 | 0.0056 | 0.0179 | 0.0351 | 0.0524 | 0.0784 | 0.1045 | 6% |
| Sm–Eu | 4.481 | 1 | 0.0054 | 0.0170 | 0.0332 | 0.0495 | 0.0741 | 0.0988 | 7% |
| Sm–Eu | 4.519 | 1 | 0.0055 | 0.0174 | 0.0339 | 0.0507 | 0.0759 | 0.1011 | 7% |
| Yb–Sm | 3.619 | 1 | 0.0030 | 0.0068 | 0.0128 | 0.0191 | 0.0284 | 0.0379 | 64% |
| Yb–Sm | 3.646 | 1 | 0.0032 | 0.0073 | 0.0138 | 0.0205 | 0.0307 | 0.0408 | 65% |
| Yb–Sm | 3.654 | 1 | 0.0032 | 0.0075 | 0.0142 | 0.0211 | 0.0316 | 0.0420 | 65% |
| Yb–Sm | 3.657 | 1 | 0.0032 | 0.0074 | 0.0142 | 0.0210 | 0.0314 | 0.0418 | 64% |
| Yb–Sm | 3.669 | 1 | 0.0032 | 0.0074 | 0.0141 | 0.0210 | 0.0313 | 0.0417 | 63% |
| Yb–Sm | 3.671 | 1 | 0.0031 | 0.0072 | 0.0136 | 0.0201 | 0.0301 | 0.0400 | 61% |
| Yb–Sm | 3.679 | 1 | 0.0032 | 0.0074 | 0.0140 | 0.0208 | 0.0310 | 0.0413 | 62% |
| Yb–Sm | 3.681 | 1 | 0.0033 | 0.0078 | 0.0148 | 0.0220 | 0.0329 | 0.0438 | 63% |
| Yb–Sm | 3.692 | 1 | 0.0032 | 0.0075 | 0.0143 | 0.0213 | 0.0318 | 0.0423 | 61% |
| Yb–Sm | 3.693 | 1 | 0.0033 | 0.0078 | 0.0149 | 0.0221 | 0.0330 | 0.0439 | 61% |
| Yb–Sm | 3.696 | 1 | 0.0032 | 0.0073 | 0.0139 | 0.0207 | 0.0308 | 0.0411 | 59% |
| Yb–Sm | 3.699 | 1 | 0.0033 | 0.0077 | 0.0146 | 0.0217 | 0.0324 | 0.0432 | 62% |
| Yb–Sm | 3.703 | 1 | 0.0033 | 0.0078 | 0.0148 | 0.0221 | 0.0329 | 0.0439 | 61% |
| Yb–Sm | 3.709 | 1 | 0.0033 | 0.0078 | 0.0149 | 0.0221 | 0.0330 | 0.0439 | 61% |
| Yb–Sm | 3.720 | 1 | 0.0034 | 0.0081 | 0.0154 | 0.0228 | 0.0341 | 0.0454 | 61% |
| Yb–Sm | 3.732 | 1 | 0.0034 | 0.0080 | 0.0153 | 0.0227 | 0.0339 | 0.0451 | 59% |
| Yb–Sm | 3.742 | 1 | 0.0034 | 0.0082 | 0.0157 | 0.0233 | 0.0348 | 0.0464 | 59% |
| Yb–Sm | 3.745 | 1 | 0.0034 | 0.0083 | 0.0158 | 0.0234 | 0.0350 | 0.0466 | 60% |
| Yb–Sm | 3.765 | 1 | 0.0035 | 0.0085 | 0.0162 | 0.0241 | 0.0361 | 0.0480 | 57% |
| Yb–Sm | 3.767 | 1 | 0.0035 | 0.0087 | 0.0166 | 0.0247 | 0.0370 | 0.0492 | 59% |
| Yb–Sm | 4.130 | 1 | 0.0051 | 0.0159 | 0.0311 | 0.0465 | 0.0695 | 0.0927 | 10% |
| Yb–Sm | 4.138 | 1 | 0.0053 | 0.0169 | 0.0330 | 0.0494 | 0.0739 | 0.0985 | 6% |
| Yb–Sm | 4.146 | 1 | 0.0053 | 0.0170 | 0.0334 | 0.0498 | 0.0746 | 0.0994 | 7% |
| Yb–Sm | 4.189 | 1 | 0.0054 | 0.0173 | 0.0339 | 0.0506 | 0.0758 | 0.1010 | 5% |
| Yb–Sm | 4.198 | 1 | 0.0056 | 0.0186 | 0.0365 | 0.0545 | 0.0817 | 0.1088 | 2% |
| Yb–Sm | 4.225 | 1 | 0.0058 | 0.0194 | 0.0380 | 0.0569 | 0.0851 | 0.1135 | 0% |
| Yb–Sm | 4.323 | 1 | 0.0059 | 0.0198 | 0.0388 | 0.0580 | 0.0869 | 0.1158 | −4% |
| Yb–Sm | 4.342 | 1 | 0.0061 | 0.0211 | 0.0414 | 0.0619 | 0.0927 | 0.1235 | −3% |
| Yb–Sm | 4.348 | 1 | 0.0061 | 0.0207 | 0.0406 | 0.0607 | 0.0909 | 0.1212 | −2% |
| Yb–Sm | 4.384 | 1 | 0.0060 | 0.0206 | 0.0404 | 0.0604 | 0.0905 | 0.1206 | −2% |
| Yb–Sm | 4.420 | 1 | 0.0056 | 0.0186 | 0.0365 | 0.0546 | 0.0817 | 0.1089 | 3% |
| Yb–Sm | 4.450 | 1 | 0.0054 | 0.0177 | 0.0347 | 0.0518 | 0.0776 | 0.1033 | 6% |
| Yb–Sm | 4.451 | 1 | 0.0058 | 0.0194 | 0.0381 | 0.0569 | 0.0852 | 0.1135 | 2% |
| Yb–Sm | 4.463 | 1 | 0.0054 | 0.0174 | 0.0341 | 0.0510 | 0.0763 | 0.1017 | 5% |
| Yb–Sm | 4.579 | 1 | 0.0049 | 0.0152 | 0.0296 | 0.0441 | 0.0661 | 0.0880 | 12% |
| Eu–Eu | 3.721 | 1 | 0.0032 | 0.0069 | 0.0131 | 0.0195 | 0.0290 | 0.0387 | 61% |
| Eu–Eu | 3.731 | 1 | 0.0032 | 0.0071 | 0.0134 | 0.0199 | 0.0298 | 0.0396 | 61% |
| Eu–Eu | 3.744 | 1 | 0.0032 | 0.0071 | 0.0135 | 0.0201 | 0.0299 | 0.0398 | 59% |
| Eu–Eu | 3.747 | 1 | 0.0032 | 0.0072 | 0.0135 | 0.0201 | 0.0300 | 0.0399 | 59% |
| Eu–Eu | 3.747 | 1 | 0.0032 | 0.0072 | 0.0136 | 0.0202 | 0.0301 | 0.0401 | 60% |
| Eu–Eu | 3.751 | 1 | 0.0032 | 0.0071 | 0.0135 | 0.0200 | 0.0298 | 0.0397 | 58% |
| Eu–Eu | 3.751 | 1 | 0.0032 | 0.0072 | 0.0136 | 0.0201 | 0.0301 | 0.0400 | 59% |
| Eu–Eu | 3.752 | 1 | 0.0032 | 0.0073 | 0.0138 | 0.0204 | 0.0305 | 0.0406 | 59% |
| Eu–Eu | 3.759 | 1 | 0.0032 | 0.0073 | 0.0138 | 0.0204 | 0.0305 | 0.0406 | 58% |
| Eu–Eu | 3.761 | 1 | 0.0033 | 0.0073 | 0.0139 | 0.0207 | 0.0308 | 0.0410 | 60% |
| Eu–Eu | 3.765 | 1 | 0.0032 | 0.0073 | 0.0139 | 0.0206 | 0.0307 | 0.0409 | 58% |
| Eu–Eu | 3.770 | 1 | 0.0033 | 0.0075 | 0.0143 | 0.0212 | 0.0316 | 0.0421 | 59% |
| Eu–Eu | 3.772 | 1 | 0.0032 | 0.0073 | 0.0138 | 0.0205 | 0.0306 | 0.0407 | 58% |
| Eu–Eu | 3.773 | 1 | 0.0033 | 0.0074 | 0.0140 | 0.0208 | 0.0311 | 0.0414 | 59% |
| Eu–Eu | 3.773 | 1 | 0.0032 | 0.0073 | 0.0138 | 0.0205 | 0.0306 | 0.0407 | 59% |
| Eu–Eu | 3.774 | 1 | 0.0033 | 0.0073 | 0.0139 | 0.0206 | 0.0308 | 0.0410 | 58% |
| Eu–Eu | 3.779 | 1 | 0.0033 | 0.0074 | 0.0139 | 0.0207 | 0.0309 | 0.0411 | 57% |
| Eu–Eu | 3.780 | 1 | 0.0033 | 0.0074 | 0.0139 | 0.0207 | 0.0309 | 0.0411 | 58% |
| Eu–Eu | 3.781 | 1 | 0.0033 | 0.0074 | 0.0141 | 0.0209 | 0.0312 | 0.0415 | 57% |
| Eu–Eu | 3.781 | 1 | 0.0033 | 0.0074 | 0.0141 | 0.0209 | 0.0312 | 0.0416 | 58% |
| Eu–Eu | 3.782 | 1 | 0.0033 | 0.0075 | 0.0142 | 0.0210 | 0.0314 | 0.0418 | 58% |
| Eu–Eu | 3.782 | 1 | 0.0033 | 0.0075 | 0.0143 | 0.0212 | 0.0317 | 0.0422 | 58% |
| Eu–Eu | 3.783 | 1 | 0.0033 | 0.0075 | 0.0142 | 0.0210 | 0.0314 | 0.0418 | 57% |
| Eu–Eu | 3.787 | 1 | 0.0032 | 0.0072 | 0.0137 | 0.0204 | 0.0304 | 0.0405 | 56% |
| Eu–Eu | 3.787 | 1 | 0.0033 | 0.0074 | 0.0141 | 0.0209 | 0.0312 | 0.0415 | 58% |
| Eu–Eu | 3.788 | 1 | 0.0033 | 0.0077 | 0.0146 | 0.0217 | 0.0323 | 0.0431 | 59% |
| Eu–Eu | 3.789 | 1 | 0.0033 | 0.0074 | 0.0141 | 0.0209 | 0.0312 | 0.0415 | 57% |
| Eu–Eu | 3.789 | 1 | 0.0033 | 0.0074 | 0.0139 | 0.0207 | 0.0309 | 0.0411 | 57% |
| Eu–Eu | 3.790 | 1 | 0.0033 | 0.0076 | 0.0143 | 0.0213 | 0.0318 | 0.0423 | 58% |
| Eu–Eu | 3.792 | 1 | 0.0033 | 0.0075 | 0.0141 | 0.0210 | 0.0313 | 0.0417 | 57% |
| Eu–Eu | 3.795 | 1 | 0.0033 | 0.0076 | 0.0145 | 0.0215 | 0.0321 | 0.0427 | 57% |
| Eu–Eu | 3.797 | 1 | 0.0033 | 0.0075 | 0.0143 | 0.0212 | 0.0317 | 0.0422 | 58% |
| Eu–Eu | 3.799 | 1 | 0.0033 | 0.0077 | 0.0146 | 0.0217 | 0.0324 | 0.0431 | 57% |
| Eu–Eu | 3.800 | 1 | 0.0033 | 0.0075 | 0.0142 | 0.0211 | 0.0315 | 0.0419 | 57% |
| Eu–Eu | 3.801 | 1 | 0.0033 | 0.0077 | 0.0145 | 0.0216 | 0.0322 | 0.0429 | 58% |
| Eu–Eu | 3.802 | 1 | 0.0033 | 0.0076 | 0.0143 | 0.0213 | 0.0318 | 0.0423 | 56% |
| Eu–Eu | 3.803 | 1 | 0.0033 | 0.0076 | 0.0145 | 0.0215 | 0.0321 | 0.0428 | 57% |
| Eu–Eu | 3.805 | 1 | 0.0033 | 0.0075 | 0.0142 | 0.0210 | 0.0314 | 0.0418 | 57% |
| Eu–Eu | 3.806 | 1 | 0.0033 | 0.0077 | 0.0146 | 0.0216 | 0.0323 | 0.0430 | 56% |
| Eu–Eu | 3.810 | 1 | 0.0034 | 0.0078 | 0.0148 | 0.0219 | 0.0328 | 0.0436 | 57% |
| Eu–Eu | 3.810 | 1 | 0.0033 | 0.0077 | 0.0147 | 0.0218 | 0.0325 | 0.0433 | 56% |
| Eu–Eu | 3.810 | 1 | 0.0033 | 0.0077 | 0.0146 | 0.0217 | 0.0323 | 0.0430 | 56% |
| Eu–Eu | 3.811 | 1 | 0.0034 | 0.0077 | 0.0147 | 0.0218 | 0.0326 | 0.0434 | 57% |
| Eu–Eu | 3.812 | 1 | 0.0034 | 0.0079 | 0.0149 | 0.0222 | 0.0331 | 0.0441 | 56% |
| Eu–Eu | 3.812 | 1 | 0.0033 | 0.0077 | 0.0146 | 0.0216 | 0.0323 | 0.0430 | 57% |
| Eu–Eu | 3.817 | 1 | 0.0034 | 0.0078 | 0.0148 | 0.0220 | 0.0328 | 0.0436 | 57% |
| Eu–Eu | 3.819 | 1 | 0.0034 | 0.0081 | 0.0153 | 0.0228 | 0.0341 | 0.0453 | 58% |
| Eu–Eu | 3.820 | 1 | 0.0034 | 0.0078 | 0.0149 | 0.0221 | 0.0329 | 0.0439 | 56% |
| Eu–Eu | 3.823 | 1 | 0.0034 | 0.0078 | 0.0147 | 0.0219 | 0.0327 | 0.0435 | 56% |
| Eu–Eu | 3.825 | 1 | 0.0034 | 0.0078 | 0.0148 | 0.0220 | 0.0328 | 0.0437 | 56% |
| Eu–Eu | 3.825 | 1 | 0.0034 | 0.0078 | 0.0149 | 0.0221 | 0.0330 | 0.0439 | 56% |
| Eu–Eu | 3.826 | 1 | 0.0034 | 0.0078 | 0.0149 | 0.0221 | 0.0330 | 0.0439 | 56% |
| Eu–Eu | 3.828 | 1 | 0.0034 | 0.0079 | 0.0151 | 0.0224 | 0.0335 | 0.0446 | 57% |
| Eu–Eu | 3.831 | 1 | 0.0034 | 0.0077 | 0.0147 | 0.0218 | 0.0325 | 0.0432 | 55% |
| Eu–Eu | 3.832 | 1 | 0.0034 | 0.0078 | 0.0148 | 0.0220 | 0.0328 | 0.0437 | 55% |
| Eu–Eu | 3.834 | 1 | 0.0034 | 0.0078 | 0.0148 | 0.0220 | 0.0329 | 0.0438 | 54% |
| Eu–Eu | 3.835 | 1 | 0.0034 | 0.0081 | 0.0154 | 0.0229 | 0.0342 | 0.0455 | 56% |
| Eu–Eu | 3.836 | 1 | 0.0034 | 0.0079 | 0.0151 | 0.0224 | 0.0335 | 0.0446 | 56% |
| Eu–Eu | 3.837 | 1 | 0.0034 | 0.0080 | 0.0153 | 0.0227 | 0.0339 | 0.0451 | 56% |
| Eu–Eu | 3.841 | 1 | 0.0034 | 0.0080 | 0.0153 | 0.0227 | 0.0339 | 0.0451 | 55% |
| Eu–Eu | 3.841 | 1 | 0.0035 | 0.0082 | 0.0156 | 0.0232 | 0.0347 | 0.0462 | 56% |
| Eu–Eu | 3.842 | 1 | 0.0034 | 0.0080 | 0.0152 | 0.0226 | 0.0338 | 0.0449 | 54% |
| Eu–Eu | 3.845 | 1 | 0.0035 | 0.0081 | 0.0155 | 0.0230 | 0.0344 | 0.0458 | 56% |
| Eu–Eu | 3.846 | 1 | 0.0035 | 0.0082 | 0.0156 | 0.0232 | 0.0347 | 0.0462 | 58% |
| Eu–Eu | 3.848 | 1 | 0.0035 | 0.0081 | 0.0155 | 0.0231 | 0.0344 | 0.0458 | 53% |
| Eu–Eu | 3.849 | 1 | 0.0035 | 0.0083 | 0.0159 | 0.0236 | 0.0352 | 0.0469 | 57% |
| Eu–Eu | 3.850 | 1 | 0.0035 | 0.0082 | 0.0157 | 0.0233 | 0.0348 | 0.0464 | 54% |
| Eu–Eu | 3.875 | 1 | 0.0035 | 0.0082 | 0.0156 | 0.0232 | 0.0346 | 0.0461 | 54% |
| Eu–Eu | 3.889 | 1 | 0.0035 | 0.0083 | 0.0159 | 0.0236 | 0.0353 | 0.0470 | 53% |
| Eu–Eu | 3.927 | 1 | 0.0036 | 0.0088 | 0.0169 | 0.0251 | 0.0376 | 0.0500 | 52% |
| Eu–Eu | 4.181 | 1 | 0.0045 | 0.0128 | 0.0249 | 0.0371 | 0.0555 | 0.0739 | 22% |
| Eu–Eu | 4.212 | 1 | 0.0046 | 0.0133 | 0.0259 | 0.0386 | 0.0577 | 0.0769 | 20% |
| Eu–Eu | 4.222 | 1 | 0.0048 | 0.0142 | 0.0276 | 0.0412 | 0.0616 | 0.0821 | 17% |
| Eu–Eu | 4.228 | 1 | 0.0047 | 0.0137 | 0.0267 | 0.0398 | 0.0595 | 0.0793 | 19% |
| Eu–Eu | 4.243 | 1 | 0.0047 | 0.0139 | 0.0269 | 0.0402 | 0.0601 | 0.0801 | 17% |
| Eu–Eu | 4.249 | 1 | 0.0047 | 0.0140 | 0.0273 | 0.0407 | 0.0609 | 0.0811 | 18% |
| Eu–Eu | 4.262 | 1 | 0.0047 | 0.0141 | 0.0273 | 0.0408 | 0.0611 | 0.0813 | 17% |
| Eu–Eu | 4.262 | 1 | 0.0047 | 0.0137 | 0.0266 | 0.0397 | 0.0595 | 0.0792 | 17% |
| Eu–Eu | 4.263 | 1 | 0.0046 | 0.0131 | 0.0255 | 0.0380 | 0.0568 | 0.0757 | 18% |
| Eu–Eu | 4.275 | 1 | 0.0048 | 0.0145 | 0.0281 | 0.0420 | 0.0628 | 0.0837 | 16% |
| Eu–Eu | 4.284 | 1 | 0.0049 | 0.0146 | 0.0285 | 0.0426 | 0.0637 | 0.0848 | 16% |
| Eu–Eu | 4.289 | 1 | 0.0048 | 0.0143 | 0.0278 | 0.0415 | 0.0621 | 0.0827 | 17% |
| Eu–Eu | 4.290 | 1 | 0.0048 | 0.0144 | 0.0280 | 0.0417 | 0.0624 | 0.0832 | 15% |
| Eu–Eu | 4.290 | 1 | 0.0048 | 0.0141 | 0.0274 | 0.0409 | 0.0613 | 0.0816 | 15% |
| Eu–Eu | 4.292 | 1 | 0.0049 | 0.0146 | 0.0284 | 0.0424 | 0.0634 | 0.0844 | 16% |
| Eu–Eu | 4.292 | 1 | 0.0048 | 0.0142 | 0.0276 | 0.0411 | 0.0615 | 0.0820 | 15% |
| Eu–Eu | 4.293 | 1 | 0.0049 | 0.0145 | 0.0283 | 0.0422 | 0.0631 | 0.0841 | 15% |
| Eu–Eu | 4.303 | 1 | 0.0049 | 0.0149 | 0.0291 | 0.0434 | 0.0650 | 0.0866 | 14% |
| Eu–Eu | 4.310 | 1 | 0.0050 | 0.0152 | 0.0295 | 0.0441 | 0.0660 | 0.0879 | 13% |
| Eu–Eu | 4.310 | 1 | 0.0048 | 0.0145 | 0.0282 | 0.0421 | 0.0630 | 0.0839 | 13% |
| Eu–Eu | 4.310 | 1 | 0.0047 | 0.0137 | 0.0266 | 0.0397 | 0.0594 | 0.0792 | 15% |
| Eu–Eu | 4.321 | 1 | 0.0048 | 0.0144 | 0.0281 | 0.0419 | 0.0626 | 0.0834 | 14% |
| Eu–Eu | 4.326 | 1 | 0.0047 | 0.0140 | 0.0272 | 0.0407 | 0.0608 | 0.0810 | 15% |
| Eu–Eu | 4.332 | 1 | 0.0050 | 0.0150 | 0.0292 | 0.0436 | 0.0652 | 0.0868 | 13% |
| Eu–Eu | 4.332 | 1 | 0.0050 | 0.0152 | 0.0296 | 0.0442 | 0.0661 | 0.0881 | 11% |
| Eu–Eu | 4.334 | 1 | 0.0050 | 0.0155 | 0.0301 | 0.0450 | 0.0673 | 0.0897 | 12% |
| Eu–Eu | 4.345 | 1 | 0.0051 | 0.0155 | 0.0302 | 0.0450 | 0.0674 | 0.0898 | 13% |
| Eu–Eu | 4.351 | 1 | 0.0049 | 0.0147 | 0.0287 | 0.0428 | 0.0640 | 0.0853 | 13% |
| Eu–Eu | 4.354 | 1 | 0.0049 | 0.0149 | 0.0290 | 0.0433 | 0.0648 | 0.0864 | 14% |
| Eu–Eu | 4.354 | 1 | 0.0050 | 0.0155 | 0.0301 | 0.0450 | 0.0673 | 0.0897 | 12% |
| Eu–Eu | 4.355 | 1 | 0.0051 | 0.0158 | 0.0309 | 0.0461 | 0.0690 | 0.0920 | 12% |
| Eu–Eu | 4.360 | 1 | 0.0050 | 0.0151 | 0.0293 | 0.0438 | 0.0655 | 0.0873 | 12% |
| Eu–Eu | 4.363 | 1 | 0.0049 | 0.0146 | 0.0285 | 0.0425 | 0.0637 | 0.0848 | 13% |
| Eu–Eu | 4.364 | 1 | 0.0050 | 0.0151 | 0.0294 | 0.0439 | 0.0657 | 0.0875 | 12% |
| Eu–Eu | 4.364 | 1 | 0.0050 | 0.0150 | 0.0292 | 0.0436 | 0.0653 | 0.0870 | 12% |
| Eu–Eu | 4.367 | 1 | 0.0049 | 0.0149 | 0.0289 | 0.0432 | 0.0647 | 0.0861 | 12% |
| Eu–Eu | 4.367 | 1 | 0.0049 | 0.0150 | 0.0292 | 0.0435 | 0.0651 | 0.0868 | 12% |
| Eu–Eu | 4.375 | 1 | 0.0050 | 0.0153 | 0.0298 | 0.0445 | 0.0666 | 0.0888 | 12% |
| Eu–Eu | 4.377 | 1 | 0.0049 | 0.0147 | 0.0287 | 0.0428 | 0.0640 | 0.0852 | 13% |
| Eu–Eu | 4.385 | 1 | 0.0051 | 0.0155 | 0.0302 | 0.0451 | 0.0675 | 0.0900 | 11% |
| Eu–Eu | 4.387 | 1 | 0.0049 | 0.0149 | 0.0289 | 0.0432 | 0.0646 | 0.0861 | 12% |
| Eu–Eu | 4.395 | 1 | 0.0050 | 0.0151 | 0.0294 | 0.0439 | 0.0657 | 0.0875 | 12% |
| Eu–Eu | 4.399 | 1 | 0.0051 | 0.0158 | 0.0309 | 0.0461 | 0.0690 | 0.0919 | 10% |
| Eu–Eu | 4.403 | 1 | 0.0050 | 0.0154 | 0.0299 | 0.0447 | 0.0669 | 0.0891 | 11% |
| Eu–Eu | 4.405 | 1 | 0.0051 | 0.0159 | 0.0310 | 0.0463 | 0.0693 | 0.0923 | 10% |
| Eu–Eu | 4.406 | 1 | 0.0051 | 0.0156 | 0.0303 | 0.0453 | 0.0678 | 0.0903 | 11% |
| Eu–Eu | 4.409 | 1 | 0.0051 | 0.0157 | 0.0306 | 0.0457 | 0.0684 | 0.0912 | 9% |
| Eu–Eu | 4.409 | 1 | 0.0050 | 0.0154 | 0.0301 | 0.0449 | 0.0671 | 0.0894 | 9% |
| Eu–Eu | 4.410 | 1 | 0.0051 | 0.0157 | 0.0306 | 0.0456 | 0.0683 | 0.0910 | 10% |
| Eu–Eu | 4.414 | 1 | 0.0051 | 0.0157 | 0.0307 | 0.0458 | 0.0685 | 0.0913 | 10% |
| Eu–Eu | 4.419 | 1 | 0.0051 | 0.0157 | 0.0305 | 0.0456 | 0.0682 | 0.0909 | 10% |
| Eu–Eu | 4.422 | 1 | 0.0052 | 0.0159 | 0.0311 | 0.0464 | 0.0694 | 0.0925 | 11% |
| Eu–Eu | 4.425 | 1 | 0.0050 | 0.0153 | 0.0299 | 0.0446 | 0.0668 | 0.0890 | 11% |
| Eu–Eu | 4.427 | 1 | 0.0051 | 0.0155 | 0.0302 | 0.0451 | 0.0674 | 0.0899 | 12% |
| Eu–Eu | 4.437 | 1 | 0.0051 | 0.0156 | 0.0303 | 0.0453 | 0.0677 | 0.0902 | 11% |
| Eu–Eu | 4.538 | 1 | 0.0051 | 0.0155 | 0.0302 | 0.0451 | 0.0675 | 0.0900 | 8% |
| Yb–Eu | 3.689 | 1 | 0.0031 | 0.0071 | 0.0135 | 0.0200 | 0.0299 | 0.0398 | 63% |
| Yb–Eu | 3.704 | 1 | 0.0031 | 0.0069 | 0.0132 | 0.0195 | 0.0292 | 0.0388 | 60% |
| Yb–Eu | 3.705 | 1 | 0.0031 | 0.0071 | 0.0134 | 0.0200 | 0.0298 | 0.0397 | 62% |
| Yb–Eu | 3.706 | 1 | 0.0031 | 0.0071 | 0.0135 | 0.0200 | 0.0299 | 0.0398 | 62% |
| Yb–Eu | 3.720 | 1 | 0.0031 | 0.0070 | 0.0133 | 0.0198 | 0.0296 | 0.0394 | 60% |
| Yb–Eu | 3.721 | 1 | 0.0032 | 0.0073 | 0.0140 | 0.0207 | 0.0309 | 0.0412 | 61% |
| Yb–Eu | 3.723 | 1 | 0.0031 | 0.0072 | 0.0138 | 0.0204 | 0.0305 | 0.0406 | 59% |
| Yb–Eu | 3.724 | 1 | 0.0031 | 0.0073 | 0.0138 | 0.0205 | 0.0306 | 0.0407 | 60% |
| Yb–Eu | 3.724 | 1 | 0.0032 | 0.0073 | 0.0138 | 0.0205 | 0.0307 | 0.0408 | 60% |
| Yb–Eu | 3.727 | 1 | 0.0032 | 0.0073 | 0.0139 | 0.0207 | 0.0309 | 0.0411 | 61% |
| Yb–Eu | 3.728 | 1 | 0.0032 | 0.0075 | 0.0142 | 0.0211 | 0.0315 | 0.0419 | 60% |
| Yb–Eu | 3.729 | 1 | 0.0032 | 0.0073 | 0.0138 | 0.0205 | 0.0307 | 0.0408 | 60% |
| Yb–Eu | 3.730 | 1 | 0.0032 | 0.0073 | 0.0138 | 0.0205 | 0.0306 | 0.0408 | 61% |
| Yb–Eu | 3.730 | 1 | 0.0032 | 0.0075 | 0.0142 | 0.0211 | 0.0316 | 0.0420 | 61% |
| Yb–Eu | 3.733 | 1 | 0.0032 | 0.0074 | 0.0140 | 0.0208 | 0.0311 | 0.0414 | 60% |
| Yb–Eu | 3.734 | 1 | 0.0032 | 0.0075 | 0.0142 | 0.0211 | 0.0314 | 0.0419 | 59% |
| Yb–Eu | 3.734 | 1 | 0.0032 | 0.0074 | 0.0140 | 0.0208 | 0.0311 | 0.0414 | 59% |
| Yb–Eu | 3.736 | 1 | 0.0032 | 0.0075 | 0.0143 | 0.0212 | 0.0317 | 0.0422 | 60% |
| Yb–Eu | 3.737 | 1 | 0.0032 | 0.0074 | 0.0141 | 0.0210 | 0.0314 | 0.0418 | 60% |
| Yb–Eu | 3.738 | 1 | 0.0032 | 0.0074 | 0.0140 | 0.0208 | 0.0311 | 0.0414 | 60% |
| Yb–Eu | 3.739 | 1 | 0.0032 | 0.0073 | 0.0139 | 0.0207 | 0.0309 | 0.0411 | 59% |
| Yb–Eu | 3.741 | 1 | 0.0032 | 0.0074 | 0.0140 | 0.0208 | 0.0311 | 0.0414 | 60% |
| Yb–Eu | 3.742 | 1 | 0.0032 | 0.0075 | 0.0142 | 0.0211 | 0.0315 | 0.0419 | 59% |
| Yb–Eu | 3.746 | 1 | 0.0032 | 0.0076 | 0.0144 | 0.0214 | 0.0320 | 0.0426 | 61% |
| Yb–Eu | 3.748 | 1 | 0.0032 | 0.0076 | 0.0144 | 0.0214 | 0.0320 | 0.0426 | 60% |
| Yb–Eu | 3.748 | 1 | 0.0032 | 0.0074 | 0.0140 | 0.0208 | 0.0310 | 0.0413 | 58% |
| Yb–Eu | 3.749 | 1 | 0.0032 | 0.0076 | 0.0144 | 0.0214 | 0.0319 | 0.0425 | 59% |
| Yb–Eu | 3.750 | 1 | 0.0032 | 0.0076 | 0.0145 | 0.0216 | 0.0322 | 0.0429 | 59% |
| Yb–Eu | 3.750 | 1 | 0.0032 | 0.0074 | 0.0141 | 0.0210 | 0.0313 | 0.0417 | 58% |
| Yb–Eu | 3.752 | 1 | 0.0032 | 0.0074 | 0.0141 | 0.0209 | 0.0312 | 0.0415 | 58% |
| Yb–Eu | 3.754 | 1 | 0.0032 | 0.0074 | 0.0142 | 0.0210 | 0.0314 | 0.0418 | 59% |
| Yb–Eu | 3.756 | 1 | 0.0032 | 0.0076 | 0.0144 | 0.0213 | 0.0319 | 0.0425 | 58% |
| Yb–Eu | 3.758 | 1 | 0.0032 | 0.0075 | 0.0143 | 0.0213 | 0.0318 | 0.0423 | 59% |
| Yb–Eu | 3.760 | 1 | 0.0032 | 0.0076 | 0.0144 | 0.0214 | 0.0320 | 0.0426 | 58% |
| Yb–Eu | 3.760 | 1 | 0.0033 | 0.0078 | 0.0149 | 0.0221 | 0.0330 | 0.0440 | 59% |
| Yb–Eu | 3.762 | 1 | 0.0032 | 0.0076 | 0.0145 | 0.0216 | 0.0323 | 0.0429 | 58% |
| Yb–Eu | 3.763 | 1 | 0.0032 | 0.0075 | 0.0143 | 0.0212 | 0.0317 | 0.0422 | 57% |
| Yb–Eu | 3.763 | 1 | 0.0032 | 0.0075 | 0.0143 | 0.0212 | 0.0317 | 0.0422 | 58% |
| Yb–Eu | 3.765 | 1 | 0.0033 | 0.0077 | 0.0148 | 0.0219 | 0.0328 | 0.0436 | 58% |
| Yb–Eu | 3.765 | 1 | 0.0033 | 0.0079 | 0.0151 | 0.0225 | 0.0336 | 0.0448 | 60% |
| Yb–Eu | 3.767 | 1 | 0.0032 | 0.0076 | 0.0145 | 0.0215 | 0.0321 | 0.0428 | 59% |
| Yb–Eu | 3.767 | 1 | 0.0032 | 0.0075 | 0.0144 | 0.0213 | 0.0319 | 0.0424 | 58% |
| Yb–Eu | 3.767 | 1 | 0.0033 | 0.0076 | 0.0145 | 0.0216 | 0.0323 | 0.0429 | 58% |
| Yb–Eu | 3.770 | 1 | 0.0032 | 0.0076 | 0.0145 | 0.0215 | 0.0321 | 0.0427 | 57% |
| Yb–Eu | 3.771 | 1 | 0.0033 | 0.0078 | 0.0149 | 0.0221 | 0.0330 | 0.0440 | 57% |
| Yb–Eu | 3.772 | 1 | 0.0033 | 0.0077 | 0.0147 | 0.0219 | 0.0327 | 0.0436 | 58% |
| Yb–Eu | 3.773 | 1 | 0.0033 | 0.0077 | 0.0146 | 0.0217 | 0.0325 | 0.0432 | 56% |
| Yb–Eu | 3.774 | 1 | 0.0033 | 0.0078 | 0.0149 | 0.0221 | 0.0330 | 0.0440 | 59% |
| Yb–Eu | 3.774 | 1 | 0.0033 | 0.0079 | 0.0150 | 0.0223 | 0.0332 | 0.0443 | 57% |
| Yb–Eu | 3.775 | 1 | 0.0033 | 0.0077 | 0.0147 | 0.0219 | 0.0327 | 0.0436 | 57% |
| Yb–Eu | 3.776 | 1 | 0.0033 | 0.0078 | 0.0149 | 0.0221 | 0.0330 | 0.0440 | 58% |
| Yb–Eu | 3.779 | 1 | 0.0033 | 0.0078 | 0.0148 | 0.0220 | 0.0329 | 0.0438 | 58% |
| Yb–Eu | 3.781 | 1 | 0.0033 | 0.0078 | 0.0150 | 0.0222 | 0.0332 | 0.0442 | 57% |
| Yb–Eu | 3.783 | 1 | 0.0034 | 0.0081 | 0.0155 | 0.0231 | 0.0345 | 0.0459 | 59% |
| Yb–Eu | 3.783 | 1 | 0.0033 | 0.0077 | 0.0147 | 0.0218 | 0.0326 | 0.0434 | 55% |
| Yb–Eu | 3.785 | 1 | 0.0033 | 0.0077 | 0.0146 | 0.0217 | 0.0324 | 0.0432 | 56% |
| Yb–Eu | 3.785 | 1 | 0.0033 | 0.0078 | 0.0149 | 0.0221 | 0.0330 | 0.0439 | 56% |
| Yb–Eu | 3.788 | 1 | 0.0033 | 0.0079 | 0.0152 | 0.0225 | 0.0337 | 0.0448 | 58% |
| Yb–Eu | 3.789 | 1 | 0.0033 | 0.0080 | 0.0153 | 0.0227 | 0.0339 | 0.0451 | 58% |
| Yb–Eu | 3.791 | 1 | 0.0034 | 0.0082 | 0.0157 | 0.0233 | 0.0348 | 0.0464 | 58% |
| Yb–Eu | 3.798 | 1 | 0.0034 | 0.0082 | 0.0156 | 0.0232 | 0.0347 | 0.0462 | 57% |
| Yb–Eu | 3.799 | 1 | 0.0034 | 0.0082 | 0.0157 | 0.0234 | 0.0349 | 0.0465 | 57% |
| Yb–Eu | 3.799 | 1 | 0.0034 | 0.0083 | 0.0158 | 0.0235 | 0.0351 | 0.0468 | 59% |
| Yb–Eu | 3.800 | 1 | 0.0033 | 0.0081 | 0.0154 | 0.0229 | 0.0342 | 0.0455 | 57% |
| Yb–Eu | 3.800 | 1 | 0.0034 | 0.0083 | 0.0158 | 0.0235 | 0.0352 | 0.0468 | 58% |
| Yb–Eu | 3.801 | 1 | 0.0034 | 0.0082 | 0.0156 | 0.0231 | 0.0346 | 0.0460 | 58% |
| Yb–Eu | 3.809 | 1 | 0.0034 | 0.0082 | 0.0156 | 0.0232 | 0.0347 | 0.0462 | 56% |
| Yb–Eu | 3.809 | 1 | 0.0034 | 0.0083 | 0.0158 | 0.0235 | 0.0351 | 0.0468 | 56% |
| Yb–Eu | 3.813 | 1 | 0.0034 | 0.0082 | 0.0158 | 0.0234 | 0.0350 | 0.0466 | 57% |
| Yb–Eu | 3.815 | 1 | 0.0034 | 0.0085 | 0.0162 | 0.0241 | 0.0360 | 0.0479 | 58% |
| Yb–Eu | 3.818 | 1 | 0.0034 | 0.0082 | 0.0157 | 0.0233 | 0.0348 | 0.0463 | 54% |
| Yb–Eu | 3.822 | 1 | 0.0035 | 0.0086 | 0.0164 | 0.0243 | 0.0364 | 0.0484 | 57% |
| Yb–Eu | 3.831 | 1 | 0.0034 | 0.0084 | 0.0161 | 0.0240 | 0.0358 | 0.0477 | 54% |
| Yb–Eu | 3.865 | 1 | 0.0036 | 0.0089 | 0.0171 | 0.0255 | 0.0381 | 0.0507 | 54% |
| Yb–Eu | 4.162 | 1 | 0.0047 | 0.0145 | 0.0283 | 0.0422 | 0.0631 | 0.0841 | 12% |
| Yb–Eu | 4.191 | 1 | 0.0050 | 0.0158 | 0.0308 | 0.0460 | 0.0689 | 0.0918 | 11% |
| Yb–Eu | 4.232 | 1 | 0.0052 | 0.0166 | 0.0324 | 0.0484 | 0.0725 | 0.0966 | 7% |
| Yb–Eu | 4.242 | 1 | 0.0052 | 0.0167 | 0.0327 | 0.0489 | 0.0732 | 0.0975 | 7% |
| Yb–Eu | 4.261 | 1 | 0.0052 | 0.0167 | 0.0327 | 0.0488 | 0.0730 | 0.0973 | 6% |
| Yb–Eu | 4.267 | 1 | 0.0054 | 0.0175 | 0.0342 | 0.0511 | 0.0765 | 0.1019 | 6% |
| Yb–Eu | 4.284 | 1 | 0.0054 | 0.0174 | 0.0341 | 0.0509 | 0.0762 | 0.1015 | 8% |
| Yb–Eu | 4.286 | 1 | 0.0054 | 0.0176 | 0.0345 | 0.0515 | 0.0771 | 0.1027 | 5% |
| Yb–Eu | 4.295 | 1 | 0.0051 | 0.0161 | 0.0316 | 0.0471 | 0.0706 | 0.0940 | 10% |
| Yb–Eu | 4.296 | 1 | 0.0053 | 0.0170 | 0.0334 | 0.0498 | 0.0746 | 0.0994 | 9% |
| Yb–Eu | 4.300 | 1 | 0.0053 | 0.0169 | 0.0331 | 0.0495 | 0.0740 | 0.0987 | 6% |
| Yb–Eu | 4.303 | 1 | 0.0055 | 0.0183 | 0.0358 | 0.0535 | 0.0802 | 0.1068 | 3% |
| Yb–Eu | 4.305 | 1 | 0.0052 | 0.0167 | 0.0327 | 0.0488 | 0.0730 | 0.0973 | 9% |
| Yb–Eu | 4.311 | 1 | 0.0055 | 0.0181 | 0.0354 | 0.0529 | 0.0793 | 0.1056 | 5% |
| Yb–Eu | 4.312 | 1 | 0.0055 | 0.0180 | 0.0353 | 0.0527 | 0.0789 | 0.1052 | 5% |
| Yb–Eu | 4.313 | 1 | 0.0055 | 0.0181 | 0.0355 | 0.0531 | 0.0795 | 0.1059 | 4% |
| Yb–Eu | 4.316 | 1 | 0.0053 | 0.0172 | 0.0336 | 0.0501 | 0.0751 | 0.1000 | 6% |
| Yb–Eu | 4.319 | 1 | 0.0054 | 0.0176 | 0.0345 | 0.0515 | 0.0771 | 0.1027 | 5% |
| Yb–Eu | 4.327 | 1 | 0.0054 | 0.0174 | 0.0341 | 0.0509 | 0.0763 | 0.1016 | 6% |
| Yb–Eu | 4.328 | 1 | 0.0055 | 0.0182 | 0.0356 | 0.0532 | 0.0796 | 0.1061 | 2% |
| Yb–Eu | 4.330 | 1 | 0.0054 | 0.0174 | 0.0341 | 0.0510 | 0.0763 | 0.1017 | 6% |
| Yb–Eu | 4.351 | 1 | 0.0056 | 0.0182 | 0.0357 | 0.0534 | 0.0800 | 0.1065 | 5% |
| Yb–Eu | 4.354 | 1 | 0.0052 | 0.0168 | 0.0329 | 0.0491 | 0.0735 | 0.0979 | 5% |
| Yb–Eu | 4.361 | 1 | 0.0052 | 0.0165 | 0.0323 | 0.0483 | 0.0723 | 0.0963 | 7% |
| Yb–Eu | 4.379 | 1 | 0.0053 | 0.0170 | 0.0333 | 0.0497 | 0.0744 | 0.0992 | 7% |
| Yb–Eu | 4.384 | 1 | 0.0051 | 0.0163 | 0.0319 | 0.0476 | 0.0713 | 0.0950 | 6% |
| Yb–Eu | 4.386 | 1 | 0.0053 | 0.0173 | 0.0339 | 0.0506 | 0.0757 | 0.1009 | 6% |
| Yb–Eu | 4.389 | 1 | 0.0054 | 0.0176 | 0.0344 | 0.0514 | 0.0769 | 0.1025 | 6% |
| Yb–Eu | 4.391 | 1 | 0.0053 | 0.0169 | 0.0331 | 0.0494 | 0.0740 | 0.0986 | 7% |
| Yb–Eu | 4.392 | 1 | 0.0053 | 0.0171 | 0.0334 | 0.0499 | 0.0747 | 0.0996 | 6% |
| Yb–Eu | 4.393 | 1 | 0.0056 | 0.0185 | 0.0363 | 0.0543 | 0.0813 | 0.1083 | 1% |
| Yb–Eu | 4.395 | 1 | 0.0053 | 0.0171 | 0.0334 | 0.0499 | 0.0747 | 0.0996 | 6% |
| Yb–Eu | 4.405 | 1 | 0.0053 | 0.0169 | 0.0331 | 0.0494 | 0.0740 | 0.0985 | 7% |
| Yb–Eu | 4.406 | 1 | 0.0054 | 0.0175 | 0.0343 | 0.0513 | 0.0767 | 0.1023 | 7% |
| Yb–Eu | 4.431 | 1 | 0.0054 | 0.0175 | 0.0342 | 0.0511 | 0.0765 | 0.1019 | 7% |
| Yb–Eu | 4.435 | 1 | 0.0051 | 0.0161 | 0.0314 | 0.0470 | 0.0703 | 0.0937 | 9% |
| Yb–Eu | 4.436 | 1 | 0.0051 | 0.0159 | 0.0310 | 0.0463 | 0.0692 | 0.0923 | 8% |
| Yb–Eu | 4.473 | 1 | 0.0049 | 0.0152 | 0.0297 | 0.0444 | 0.0665 | 0.0886 | 11% |
| Yb–Eu | 4.488 | 1 | 0.0049 | 0.0152 | 0.0296 | 0.0442 | 0.0662 | 0.0882 | 11% |
| Yb–Eu | 4.491 | 1 | 0.0051 | 0.0162 | 0.0317 | 0.0473 | 0.0708 | 0.0944 | 9% |
| Yb–Eu | 4.506 | 1 | 0.0051 | 0.0161 | 0.0314 | 0.0469 | 0.0703 | 0.0936 | 8% |
| Yb–Eu | 4.508 | 1 | 0.0051 | 0.0162 | 0.0317 | 0.0473 | 0.0708 | 0.0944 | 7% |
| Yb–Eu | 4.519 | 1 | 0.0051 | 0.0162 | 0.0317 | 0.0474 | 0.0709 | 0.0945 | 8% |
| Yb–Yb | 3.626 | 1 | 0.0030 | 0.0070 | 0.0133 | 0.0198 | 0.0295 | 0.0393 | 64% |
| Yb–Yb | 3.631 | 1 | 0.0030 | 0.0068 | 0.0130 | 0.0193 | 0.0289 | 0.0384 | 63% |
| Yb–Yb | 3.642 | 1 | 0.0031 | 0.0072 | 0.0137 | 0.0204 | 0.0305 | 0.0406 | 63% |
| Yb–Yb | 3.644 | 1 | 0.0031 | 0.0072 | 0.0137 | 0.0203 | 0.0304 | 0.0404 | 62% |
| Yb–Yb | 3.646 | 1 | 0.0030 | 0.0071 | 0.0135 | 0.0201 | 0.0300 | 0.0399 | 62% |
| Yb–Yb | 3.648 | 1 | 0.0031 | 0.0073 | 0.0139 | 0.0207 | 0.0310 | 0.0412 | 65% |
| Yb–Yb | 3.650 | 1 | 0.0030 | 0.0071 | 0.0135 | 0.0201 | 0.0300 | 0.0399 | 61% |
| Yb–Yb | 3.664 | 1 | 0.0031 | 0.0074 | 0.0140 | 0.0209 | 0.0311 | 0.0415 | 62% |
| Yb–Yb | 3.666 | 1 | 0.0032 | 0.0077 | 0.0148 | 0.0219 | 0.0328 | 0.0436 | 63% |
| Yb–Yb | 3.668 | 1 | 0.0031 | 0.0074 | 0.0141 | 0.0209 | 0.0313 | 0.0416 | 61% |
| Yb–Yb | 3.682 | 1 | 0.0032 | 0.0076 | 0.0145 | 0.0216 | 0.0322 | 0.0429 | 61% |
| Yb–Yb | 3.683 | 1 | 0.0032 | 0.0078 | 0.0150 | 0.0223 | 0.0333 | 0.0444 | 62% |
| Yb–Yb | 3.683 | 1 | 0.0031 | 0.0074 | 0.0142 | 0.0211 | 0.0315 | 0.0419 | 60% |
| Yb–Yb | 3.687 | 1 | 0.0032 | 0.0080 | 0.0153 | 0.0227 | 0.0339 | 0.0451 | 62% |
| Yb–Yb | 3.694 | 1 | 0.0033 | 0.0080 | 0.0153 | 0.0228 | 0.0341 | 0.0454 | 61% |
| Yb–Yb | 3.703 | 1 | 0.0032 | 0.0078 | 0.0148 | 0.0220 | 0.0329 | 0.0438 | 58% |
| Yb–Yb | 3.723 | 1 | 0.0033 | 0.0083 | 0.0159 | 0.0237 | 0.0353 | 0.0471 | 59% |
| Yb–Yb | 4.205 | 1 | 0.0052 | 0.0171 | 0.0335 | 0.0501 | 0.0750 | 0.1000 | 5% |
| Yb–Yb | 4.265 | 1 | 0.0057 | 0.0196 | 0.0386 | 0.0577 | 0.0864 | 0.1151 | −1% |
| Yb–Yb | 4.269 | 1 | 0.0056 | 0.0191 | 0.0376 | 0.0561 | 0.0841 | 0.1120 | 1% |
| Yb–Yb | 4.278 | 1 | 0.0055 | 0.0185 | 0.0364 | 0.0544 | 0.0814 | 0.1085 | 0% |
| Yb–Yb | 4.291 | 1 | 0.0058 | 0.0202 | 0.0398 | 0.0595 | 0.0891 | 0.1187 | −4% |
| Yb–Yb | 4.305 | 1 | 0.0058 | 0.0197 | 0.0387 | 0.0579 | 0.0867 | 0.1156 | −1% |
| Yb–Yb | 4.306 | 1 | 0.0058 | 0.0201 | 0.0396 | 0.0592 | 0.0887 | 0.1181 | −3% |
| Yb–Yb | 4.314 | 1 | 0.0056 | 0.0191 | 0.0374 | 0.0559 | 0.0838 | 0.1116 | −3% |
| Yb–Yb | 4.320 | 1 | 0.0057 | 0.0196 | 0.0384 | 0.0574 | 0.0860 | 0.1146 | −1% |
| Yb–Yb | 4.329 | 1 | 0.0061 | 0.0215 | 0.0422 | 0.0632 | 0.0946 | 0.1261 | −4% |
| Yb–Yb | 4.332 | 1 | 0.0060 | 0.0211 | 0.0414 | 0.0619 | 0.0928 | 0.1236 | −4% |
| Yb–Yb | 4.344 | 1 | 0.0061 | 0.0214 | 0.0420 | 0.0629 | 0.0941 | 0.1255 | −5% |
| Yb–Yb | 4.356 | 1 | 0.0057 | 0.0192 | 0.0377 | 0.0564 | 0.0845 | 0.1126 | −1% |
| Yb–Yb | 4.362 | 1 | 0.0062 | 0.0216 | 0.0426 | 0.0637 | 0.0954 | 0.1272 | −3% |
| Yb–Yb | 4.410 | 1 | 0.0061 | 0.0214 | 0.0422 | 0.0631 | 0.0945 | 0.1260 | −3% |
| Yb–Yb | 4.451 | 1 | 0.0049 | 0.0157 | 0.0307 | 0.0458 | 0.0686 | 0.0914 | 12% |
| Yb–Yb | 4.453 | 1 | 0.0047 | 0.0146 | 0.0286 | 0.0427 | 0.0639 | 0.0851 | 12% |
| Yb–Yb | 4.459 | 1 | 0.0047 | 0.0146 | 0.0285 | 0.0425 | 0.0636 | 0.0848 | 14% |
| Yb–Yb | 4.463 | 1 | 0.0046 | 0.0144 | 0.0280 | 0.0418 | 0.0626 | 0.0834 | 18% |

Where a shell is narrow, a measurement sees its thermal σ² and the static variance of its lengths added together. By kind, and split at any gap of over 0.2 Å, these are:

| Pair | Contacts in the primitive cell | Mean length (Å) | Static variance (Å²) | Thermal σ² at 20 K (Å²) | At 300 K | Range of lengths (Å) | Range of σ² at 300 K |
| --- | --- | --- | --- | --- | --- | --- | --- |
| Sm–Sm from 3.56 Å | 9 | 3.673 | 0.0034 | 0.0035 | 0.0233 | 3.564 to 3.742 | 0.0205 to 0.0257 |
| Sm–Sm from 4.19 Å | 4 | 4.222 | 0.0005 | 0.0060 | 0.0574 | 4.187 to 4.253 | 0.0555 to 0.0600 |
| Sm–Eu from 3.70 Å | 26 | 3.769 | 0.0015 | 0.0034 | 0.0228 | 3.700 to 3.840 | 0.0210 to 0.0260 |
| Sm–Eu from 4.17 Å | 25 | 4.342 | 0.0100 | 0.0053 | 0.0484 | 4.166 to 4.519 | 0.0411 to 0.0535 |
| Yb–Sm from 3.62 Å | 20 | 3.697 | 0.0015 | 0.0033 | 0.0218 | 3.619 to 3.767 | 0.0191 to 0.0247 |
| Yb–Sm from 4.13 Å | 15 | 4.319 | 0.0185 | 0.0056 | 0.0538 | 4.130 to 4.579 | 0.0441 to 0.0619 |
| Eu–Eu from 3.72 Å | 70 | 3.803 | 0.0014 | 0.0033 | 0.0216 | 3.721 to 3.927 | 0.0195 to 0.0251 |
| Eu–Eu from 4.18 Å | 56 | 4.341 | 0.0046 | 0.0049 | 0.0431 | 4.181 to 4.538 | 0.0371 to 0.0464 |
| Yb–Eu from 3.69 Å | 74 | 3.763 | 0.0011 | 0.0033 | 0.0218 | 3.689 to 3.865 | 0.0195 to 0.0255 |
| Yb–Eu from 4.16 Å | 43 | 4.355 | 0.0070 | 0.0053 | 0.0495 | 4.162 to 4.519 | 0.0422 to 0.0543 |
| Yb–Yb from 3.63 Å | 17 | 3.667 | 0.0007 | 0.0031 | 0.0212 | 3.626 to 3.723 | 0.0193 to 0.0237 |
| Yb–Yb from 4.21 Å | 19 | 4.343 | 0.0052 | 0.0056 | 0.0554 | 4.205 to 4.463 | 0.0418 to 0.0637 |

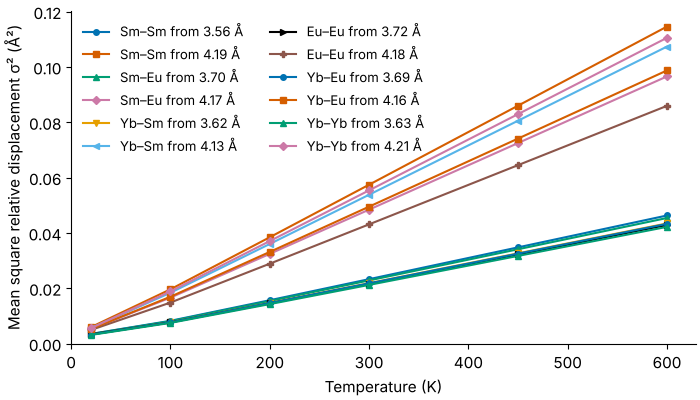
The mean σ² of each kind of near contact in ordering F3-333. A stiff bond has a small value that rises slowly.

### Pair distribution

Every pair within 13.5 Å adds a Gaussian of variance σ² at its distance. With ρᵢⱼ(r) the pairs of two elements per Å and per atom, each counted from both of its atoms, ρ the atoms per Å³ and w an element's weight, G(r) = Σ wᵢ·wⱼ·ρᵢⱼ(r)/(⟨w⟩²·r) − 4πr·ρ. Here ρ = 1/40.857. For X-rays w is taken as the atomic number, and for neutrons it is the natural element's scattering length in pymatgen's table. At 300 K, in 1/Å²:

| r (Å) | X-rays | neutrons |
| --- | --- | --- |
| 1.20 | −0.37 | −0.37 |
| 1.30 | −0.40 | −0.40 |
| 1.40 | −0.43 | −0.43 |
| 1.50 | −0.46 | −0.46 |
| 1.60 | −0.49 | −0.49 |
| 1.70 | −0.52 | −0.52 |
| 1.80 | −0.55 | −0.55 |
| 1.90 | −0.58 | −0.58 |
| 2.00 | −0.62 | −0.62 |
| 2.10 | −0.65 | −0.65 |
| 2.20 | −0.68 | −0.68 |
| 2.30 | −0.71 | −0.71 |
| 2.40 | −0.74 | −0.74 |
| 2.50 | −0.77 | −0.77 |
| 2.60 | −0.80 | −0.80 |
| 2.70 | −0.83 | −0.83 |
| 2.80 | −0.86 | −0.86 |
| 2.90 | −0.89 | −0.89 |
| 3.00 | −0.92 | −0.92 |
| 3.10 | −0.95 | −0.95 |
| 3.20 | −0.97 | −0.97 |
| 3.30 | −0.92 | −0.92 |
| 3.40 | −0.58 | −0.56 |
| 3.50 | 0.47 | 0.53 |
| 3.60 | 2.34 | 2.44 |
| 3.70 | 4.04 | 4.12 |
| 3.80 | 4.14 | 4.14 |
| 3.90 | 2.69 | 2.62 |
| 4.00 | 1.23 | 1.15 |
| 4.10 | 0.69 | 0.64 |
| 4.20 | 0.83 | 0.82 |
| 4.30 | 1.01 | 1.04 |
| 4.40 | 0.87 | 0.93 |
| 4.50 | 0.40 | 0.47 |
| 4.60 | −0.21 | −0.16 |
| 4.70 | −0.76 | −0.74 |
| 4.80 | −1.15 | −1.14 |
| 4.90 | −1.38 | −1.38 |
| 5.00 | −1.49 | −1.49 |
| 5.10 | −1.56 | −1.56 |
| 5.20 | −1.60 | −1.60 |
| 5.30 | −1.63 | −1.63 |
| 5.40 | −1.64 | −1.65 |
| 5.50 | −1.63 | −1.64 |
| 5.60 | −1.52 | −1.55 |
| 5.70 | −1.22 | −1.28 |
| 5.80 | −0.64 | −0.71 |
| 5.90 | 0.22 | 0.14 |
| 6.00 | 1.12 | 1.06 |
| 6.10 | 1.64 | 1.63 |
| 6.20 | 1.49 | 1.52 |
| 6.30 | 0.72 | 0.77 |
| 6.40 | −0.27 | −0.23 |
| 6.50 | −1.07 | −1.05 |
| 6.60 | −1.45 | −1.45 |
| 6.70 | −1.34 | −1.35 |
| 6.80 | −0.68 | −0.70 |
| 6.90 | 0.52 | 0.48 |
| 7.00 | 2.04 | 1.99 |
| 7.10 | 3.44 | 3.37 |
| 7.20 | 4.22 | 4.14 |
| 7.30 | 4.14 | 4.06 |
| 7.40 | 3.35 | 3.28 |
| 7.50 | 2.12 | 2.07 |
| 7.60 | 0.74 | 0.71 |
| 7.70 | −0.52 | −0.54 |
| 7.80 | −1.47 | −1.49 |
| 7.90 | −2.04 | −2.05 |
| 8.00 | −2.31 | −2.32 |

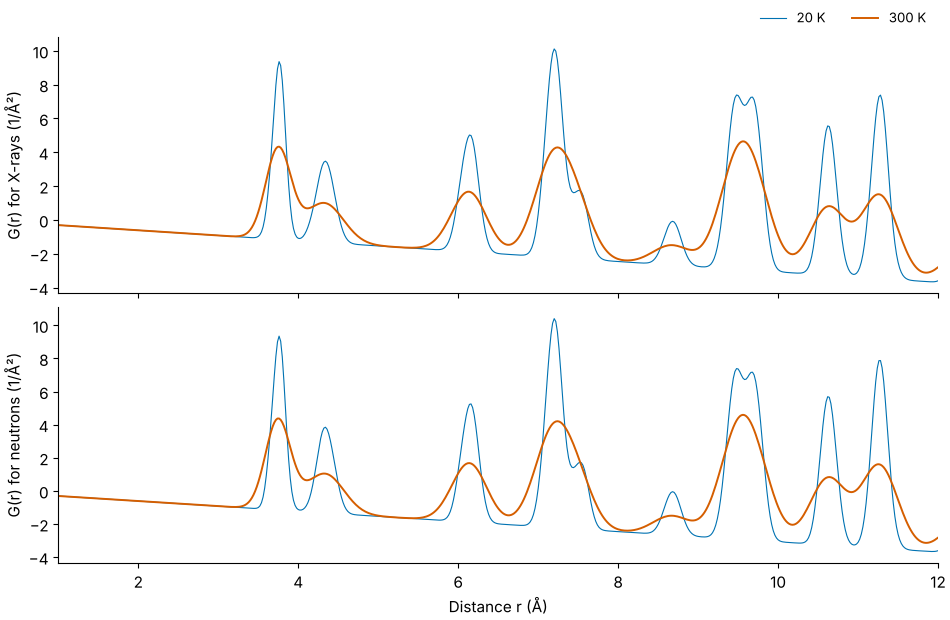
The reduced pair distribution function of ordering F3-333 at 20 and 300 K, weighted for X-rays and for neutrons. The peaks' widths come from harmonic vibration alone, with no instrument's blur.

### Kinetic energies and isotopes

An atom's kinetic energy K is half of its share of every mode's energy, and its mean force constant is its mass times its mean square angular frequency. K exceeds the classical 3kT/2 by an amount that, when hot, goes as the force constant over the mass, so among one element's sites the stiffest draws the heavy isotopes most. Modes too soft to count elsewhere are given their classical energy here. For a nominal isotope one unit heavier than the element's mean mass m, whether or not it has one, ln β = (K/kT − 3/2)/(m + 1), to first order in the mass. For the first site below at 300 K that is (39.076/25.852 − 1.5)/(150.36 + 1) = 0.08×10⁻³. Between two phases at equilibrium the difference of their 1000 ln β is the vibrational part of the fractionation, per thousand. In the heaviest elements the nucleus's size matters more.

| Element | Atoms | Nearest neighbour (Å) | K at 20 K (meV) | K at 300 K | K at 600 K | Force constant (N/m) | 1000 ln β at 300 K | At 600 K |
| --- | --- | --- | --- | --- | --- | --- | --- | --- |
| Sm | 1 | 3.619 | 5.842 | 39.076 | 77.705 | 36 | 0.08 | 0.02 |
| Sm | 1 | 3.619 | 5.915 | 39.085 | 77.710 | 37 | 0.08 | 0.02 |
| Sm | 1 | 3.564 | 5.789 | 39.074 | 77.704 | 35 | 0.08 | 0.02 |
| Sm | 1 | 3.693 | 5.780 | 39.070 | 77.702 | 35 | 0.07 | 0.02 |
| Sm | 1 | 3.564 | 5.938 | 39.089 | 77.712 | 37 | 0.08 | 0.02 |
| Sm | 1 | 3.619 | 5.902 | 39.084 | 77.709 | 37 | 0.08 | 0.02 |
| Sm | 1 | 3.692 | 5.856 | 39.077 | 77.706 | 36 | 0.08 | 0.02 |
| Sm | 1 | 3.646 | 5.885 | 39.082 | 77.708 | 36 | 0.08 | 0.02 |
| Eu | 1 | 3.746 | 5.992 | 39.093 | 77.714 | 38 | 0.08 | 0.02 |
| Eu | 1 | 3.700 | 5.986 | 39.094 | 77.714 | 38 | 0.08 | 0.02 |
| Eu | 1 | 3.689 | 5.865 | 39.081 | 77.708 | 37 | 0.08 | 0.02 |
| Eu | 1 | 3.727 | 6.013 | 39.097 | 77.716 | 38 | 0.08 | 0.02 |
| Eu | 1 | 3.773 | 5.954 | 39.089 | 77.712 | 38 | 0.08 | 0.02 |
| Eu | 1 | 3.759 | 5.923 | 39.084 | 77.709 | 37 | 0.08 | 0.02 |
| Eu | 1 | 3.734 | 5.965 | 39.089 | 77.712 | 38 | 0.08 | 0.02 |
| Eu | 1 | 3.763 | 5.899 | 39.083 | 77.709 | 37 | 0.08 | 0.02 |
| Eu | 1 | 3.732 | 5.908 | 39.083 | 77.709 | 37 | 0.08 | 0.02 |
| Eu | 1 | 3.741 | 5.918 | 39.085 | 77.710 | 37 | 0.08 | 0.02 |
| Eu | 1 | 3.759 | 5.971 | 39.090 | 77.712 | 38 | 0.08 | 0.02 |
| Eu | 1 | 3.779 | 5.827 | 39.074 | 77.704 | 36 | 0.07 | 0.02 |
| Eu | 1 | 3.705 | 5.910 | 39.084 | 77.709 | 37 | 0.08 | 0.02 |
| Eu | 1 | 3.729 | 5.996 | 39.093 | 77.714 | 38 | 0.08 | 0.02 |
| Eu | 1 | 3.731 | 5.996 | 39.097 | 77.716 | 38 | 0.08 | 0.02 |
| Eu | 1 | 3.744 | 5.906 | 39.085 | 77.710 | 37 | 0.08 | 0.02 |
| Eu | 1 | 3.752 | 5.934 | 39.085 | 77.710 | 37 | 0.08 | 0.02 |
| Eu | 1 | 3.704 | 6.001 | 39.094 | 77.714 | 38 | 0.08 | 0.02 |
| Eu | 1 | 3.726 | 5.911 | 39.083 | 77.709 | 37 | 0.08 | 0.02 |
| Eu | 1 | 3.730 | 5.866 | 39.080 | 77.707 | 36 | 0.08 | 0.02 |
| Eu | 1 | 3.720 | 6.007 | 39.094 | 77.714 | 38 | 0.08 | 0.02 |
| Eu | 1 | 3.751 | 5.888 | 39.083 | 77.709 | 37 | 0.08 | 0.02 |
| Eu | 1 | 3.723 | 6.007 | 39.095 | 77.715 | 38 | 0.08 | 0.02 |
| Eu | 1 | 3.730 | 5.993 | 39.096 | 77.715 | 38 | 0.08 | 0.02 |
| Eu | 1 | 3.706 | 5.993 | 39.094 | 77.714 | 38 | 0.08 | 0.02 |
| Eu | 1 | 3.748 | 5.983 | 39.090 | 77.712 | 38 | 0.08 | 0.02 |
| Eu | 1 | 3.723 | 5.981 | 39.091 | 77.713 | 38 | 0.08 | 0.02 |
| Eu | 1 | 3.742 | 5.853 | 39.076 | 77.705 | 36 | 0.08 | 0.02 |
| Eu | 1 | 3.734 | 6.003 | 39.095 | 77.715 | 38 | 0.08 | 0.02 |
| Eu | 1 | 3.724 | 5.935 | 39.088 | 77.711 | 37 | 0.08 | 0.02 |
| Yb | 1 | 3.648 | 5.546 | 39.045 | 77.690 | 37 | 0.06 | 0.01 |
| Yb | 1 | 3.687 | 5.493 | 39.039 | 77.687 | 36 | 0.06 | 0.01 |
| Yb | 1 | 3.646 | 5.653 | 39.058 | 77.696 | 38 | 0.06 | 0.02 |
| Yb | 1 | 3.738 | 5.518 | 39.042 | 77.688 | 36 | 0.06 | 0.01 |
| Yb | 1 | 3.626 | 5.691 | 39.062 | 77.698 | 39 | 0.06 | 0.02 |
| Yb | 1 | 3.642 | 5.520 | 39.041 | 77.688 | 36 | 0.06 | 0.01 |
| Yb | 1 | 3.648 | 5.609 | 39.053 | 77.694 | 38 | 0.06 | 0.02 |
| Yb | 1 | 3.644 | 5.661 | 39.057 | 77.695 | 38 | 0.06 | 0.02 |
| Yb | 1 | 3.683 | 5.570 | 39.047 | 77.691 | 37 | 0.06 | 0.01 |
| Yb | 1 | 3.646 | 5.585 | 39.048 | 77.691 | 37 | 0.06 | 0.02 |
| Yb | 1 | 3.669 | 5.585 | 39.050 | 77.692 | 37 | 0.06 | 0.02 |
| Yb | 1 | 3.650 | 5.563 | 39.045 | 77.690 | 37 | 0.06 | 0.01 |
| Yb | 1 | 3.626 | 5.624 | 39.054 | 77.694 | 38 | 0.06 | 0.02 |
| Yb | 1 | 3.619 | 5.600 | 39.051 | 77.693 | 38 | 0.06 | 0.02 |
| Yb | 1 | 3.668 | 5.547 | 39.045 | 77.690 | 37 | 0.06 | 0.01 |
| Yb | 1 | 3.631 | 5.581 | 39.048 | 77.691 | 37 | 0.06 | 0.02 |
